# Local structure and the atoms' vibrations: Ba3Ta4Ga13, polymorph S3

Ba3Ta4Ga13 is treated as an alloy, with no charges.

The phonons here are calculated in the learned interatomic potential that was used for the structure search.

Total scattering and X-ray absorption fine structure see distances between atoms, blurred by vibration. Neighbours tend to move together, so the blur is less than their separate motions would give. For two atoms joined by the unit vector d, the mean square relative displacement is σ² = d·U₁·d + d·U₂·d − 2⟨(d·u₁)(d·u₂)⟩, where U is an atom's own mean square displacement and the last term is summed over all the phonons with their phases.

Polymorph S3's values are those of ordering S3 (Cm, 40 atoms) alone. It stands for 100% of the weight at 300 K, which is its own and that of any other orderings that weren't calculated and are assigned to it. It is periodic, so disorder among the sites isn't included.

## Polymorph S3

The phonons are the learned potential's, from a supercell of 1960 atoms and a mesh of 16×8×2 wave vectors. Distances are those of its static structure, with no thermal expansion.

### Near contacts

Each row is a set of contacts that symmetry makes equal, in the first shell of its two elements. Two elements are listed if their shortest distance is within 1.25 times the larger of their nearest-neighbour distances. A shell ends at the widest gap in their distances that begins within 1.35 times the shortest. σ² is in Å². The last column is the share of the two atoms' separate motion at 300 K that their moving together removes.

| Pair | Length (Å) | In the primitive cell | σ² at 20 K | σ² at 100 K | σ² at 200 K | σ² at 300 K | σ² at 450 K | σ² at 600 K | Correlation |
| --- | --- | --- | --- | --- | --- | --- | --- | --- | --- |
| Ga–Ga | 2.578 | 1 | 0.0026 | 0.0032 | 0.0048 | 0.0068 | 0.0099 | 0.0130 | 75% |
| Ga–Ga | 2.585 | 1 | 0.0026 | 0.0031 | 0.0048 | 0.0067 | 0.0097 | 0.0128 | 53% |
| Ga–Ga | 2.609 | 1 | 0.0027 | 0.0034 | 0.0052 | 0.0074 | 0.0108 | 0.0142 | 69% |
| Ga–Ga | 2.619 | 1 | 0.0029 | 0.0035 | 0.0055 | 0.0078 | 0.0114 | 0.0151 | 65% |
| Ga–Ga | 2.624 | 1 | 0.0029 | 0.0038 | 0.0061 | 0.0087 | 0.0128 | 0.0169 | 50% |
| Ga–Ga | 2.627 | 1 | 0.0030 | 0.0039 | 0.0062 | 0.0088 | 0.0129 | 0.0171 | 52% |
| Ga–Ga | 2.633 | 1 | 0.0030 | 0.0039 | 0.0062 | 0.0088 | 0.0129 | 0.0171 | 55% |
| Ga–Ga | 2.658 | 1 | 0.0031 | 0.0041 | 0.0066 | 0.0094 | 0.0138 | 0.0183 | 52% |
| Ga–Ga | 2.660 | 1 | 0.0032 | 0.0043 | 0.0070 | 0.0101 | 0.0148 | 0.0196 | 55% |
| Ga–Ga | 2.665 | 1 | 0.0030 | 0.0038 | 0.0061 | 0.0087 | 0.0128 | 0.0169 | 61% |
| Ga–Ga | 2.667 | 1 | 0.0032 | 0.0043 | 0.0071 | 0.0102 | 0.0150 | 0.0198 | 47% |
| Ga–Ga | 2.668 | 2 | 0.0029 | 0.0037 | 0.0059 | 0.0084 | 0.0123 | 0.0163 | 46% |
| Ga–Ga | 2.674 | 2 | 0.0033 | 0.0048 | 0.0080 | 0.0115 | 0.0170 | 0.0225 | 51% |
| Ga–Ga | 2.676 | 1 | 0.0032 | 0.0044 | 0.0071 | 0.0103 | 0.0151 | 0.0199 | 53% |
| Ga–Ga | 2.698 | 2 | 0.0034 | 0.0048 | 0.0081 | 0.0117 | 0.0172 | 0.0228 | 48% |
| Ga–Ga | 2.703 | 2 | 0.0035 | 0.0049 | 0.0083 | 0.0120 | 0.0177 | 0.0234 | 48% |
| Ga–Ga | 2.706 | 2 | 0.0036 | 0.0054 | 0.0092 | 0.0133 | 0.0196 | 0.0260 | 48% |
| Ga–Ga | 2.714 | 2 | 0.0029 | 0.0037 | 0.0059 | 0.0084 | 0.0122 | 0.0162 | 49% |
| Ga–Ga | 2.723 | 2 | 0.0032 | 0.0046 | 0.0077 | 0.0110 | 0.0162 | 0.0215 | 37% |
| Ga–Ga | 2.738 | 1 | 0.0035 | 0.0051 | 0.0087 | 0.0125 | 0.0184 | 0.0244 | 42% |
| Ga–Ga | 2.750 | 1 | 0.0035 | 0.0049 | 0.0082 | 0.0118 | 0.0174 | 0.0231 | 41% |
| Ga–Ga | 2.752 | 1 | 0.0031 | 0.0042 | 0.0069 | 0.0098 | 0.0144 | 0.0191 | 38% |
| Ga–Ga | 2.763 | 2 | 0.0039 | 0.0061 | 0.0107 | 0.0155 | 0.0230 | 0.0305 | 57% |
| Ga–Ga | 2.774 | 1 | 0.0032 | 0.0045 | 0.0074 | 0.0107 | 0.0157 | 0.0208 | 43% |
| Ga–Ga | 2.775 | 2 | 0.0032 | 0.0047 | 0.0078 | 0.0113 | 0.0166 | 0.0219 | 35% |
| Ga–Ga | 2.778 | 2 | 0.0041 | 0.0067 | 0.0118 | 0.0173 | 0.0256 | 0.0340 | 49% |
| Ga–Ga | 2.778 | 1 | 0.0038 | 0.0057 | 0.0098 | 0.0142 | 0.0210 | 0.0279 | 36% |
| Ga–Ga | 2.790 | 1 | 0.0038 | 0.0056 | 0.0097 | 0.0141 | 0.0208 | 0.0275 | 38% |
| Ga–Ga | 2.805 | 1 | 0.0044 | 0.0074 | 0.0133 | 0.0194 | 0.0288 | 0.0382 | 32% |
| Ga–Ga | 2.815 | 1 | 0.0039 | 0.0065 | 0.0115 | 0.0167 | 0.0248 | 0.0329 | 24% |
| Ga–Ga | 2.816 | 1 | 0.0032 | 0.0044 | 0.0072 | 0.0103 | 0.0151 | 0.0200 | 36% |
| Ga–Ga | 2.821 | 2 | 0.0042 | 0.0067 | 0.0118 | 0.0173 | 0.0256 | 0.0340 | 38% |
| Ga–Ga | 2.834 | 1 | 0.0034 | 0.0050 | 0.0084 | 0.0121 | 0.0178 | 0.0236 | 31% |
| Ga–Ga | 2.839 | 2 | 0.0043 | 0.0070 | 0.0123 | 0.0180 | 0.0267 | 0.0355 | 38% |
| Ga–Ga | 2.851 | 2 | 0.0030 | 0.0041 | 0.0066 | 0.0095 | 0.0139 | 0.0184 | 35% |
| Ga–Ga | 2.868 | 2 | 0.0046 | 0.0082 | 0.0147 | 0.0216 | 0.0321 | 0.0426 | 37% |
| Ga–Ga | 2.876 | 1 | 0.0038 | 0.0058 | 0.0100 | 0.0145 | 0.0215 | 0.0285 | 31% |
| Ga–Ga | 2.893 | 2 | 0.0050 | 0.0092 | 0.0168 | 0.0248 | 0.0369 | 0.0490 | 37% |
| Ga–Ga | 2.896 | 1 | 0.0038 | 0.0063 | 0.0110 | 0.0161 | 0.0238 | 0.0316 | 26% |
| Ga–Ga | 2.982 | 2 | 0.0035 | 0.0055 | 0.0094 | 0.0136 | 0.0201 | 0.0266 | 15% |
| Ga–Ga | 2.987 | 1 | 0.0049 | 0.0102 | 0.0187 | 0.0276 | 0.0411 | 0.0546 | 9% |
| Ga–Ga | 3.102 | 1 | 0.0040 | 0.0067 | 0.0118 | 0.0172 | 0.0255 | 0.0338 | 11% |
| Ga–Ga | 3.161 | 1 | 0.0041 | 0.0074 | 0.0131 | 0.0192 | 0.0285 | 0.0379 | 18% |
| Ga–Ga | 3.179 | 1 | 0.0039 | 0.0070 | 0.0125 | 0.0183 | 0.0272 | 0.0361 | 3% |
| Ga–Ga | 3.206 | 1 | 0.0037 | 0.0061 | 0.0106 | 0.0155 | 0.0229 | 0.0304 | 12% |
| Ga–Ga | 3.209 | 1 | 0.0038 | 0.0060 | 0.0104 | 0.0151 | 0.0224 | 0.0297 | 19% |
| Ga–Ga | 3.347 | 1 | 0.0036 | 0.0058 | 0.0100 | 0.0145 | 0.0214 | 0.0284 | 12% |
| Ba–Ga | 3.122 | 1 | 0.0023 | 0.0031 | 0.0050 | 0.0071 | 0.0104 | 0.0137 | 53% |
| Ba–Ga | 3.165 | 1 | 0.0023 | 0.0030 | 0.0049 | 0.0070 | 0.0102 | 0.0135 | 50% |
| Ba–Ga | 3.240 | 1 | 0.0024 | 0.0033 | 0.0053 | 0.0077 | 0.0113 | 0.0149 | 45% |
| Ba–Ga | 3.265 | 2 | 0.0028 | 0.0040 | 0.0067 | 0.0098 | 0.0144 | 0.0191 | 48% |
| Ba–Ga | 3.357 | 2 | 0.0030 | 0.0046 | 0.0081 | 0.0117 | 0.0174 | 0.0230 | 43% |
| Ba–Ga | 3.366 | 1 | 0.0030 | 0.0046 | 0.0080 | 0.0116 | 0.0172 | 0.0228 | 37% |
| Ba–Ga | 3.400 | 1 | 0.0031 | 0.0050 | 0.0088 | 0.0128 | 0.0190 | 0.0252 | 35% |
| Ba–Ga | 3.413 | 2 | 0.0035 | 0.0060 | 0.0108 | 0.0159 | 0.0236 | 0.0313 | 41% |
| Ba–Ga | 3.416 | 2 | 0.0031 | 0.0049 | 0.0085 | 0.0124 | 0.0184 | 0.0244 | 38% |
| Ba–Ga | 3.418 | 1 | 0.0031 | 0.0050 | 0.0088 | 0.0128 | 0.0190 | 0.0252 | 36% |
| Ba–Ga | 3.425 | 1 | 0.0033 | 0.0054 | 0.0096 | 0.0141 | 0.0209 | 0.0278 | 37% |
| Ba–Ga | 3.426 | 2 | 0.0033 | 0.0054 | 0.0097 | 0.0141 | 0.0209 | 0.0278 | 36% |
| Ba–Ga | 3.428 | 1 | 0.0034 | 0.0055 | 0.0098 | 0.0143 | 0.0212 | 0.0282 | 38% |
| Ba–Ga | 3.435 | 1 | 0.0032 | 0.0051 | 0.0089 | 0.0130 | 0.0193 | 0.0256 | 34% |
| Ba–Ga | 3.437 | 2 | 0.0031 | 0.0047 | 0.0083 | 0.0120 | 0.0178 | 0.0236 | 34% |
| Ba–Ga | 3.441 | 2 | 0.0030 | 0.0046 | 0.0079 | 0.0115 | 0.0170 | 0.0225 | 33% |
| Ba–Ga | 3.444 | 1 | 0.0034 | 0.0056 | 0.0099 | 0.0145 | 0.0216 | 0.0286 | 37% |
| Ba–Ga | 3.446 | 2 | 0.0034 | 0.0056 | 0.0099 | 0.0145 | 0.0215 | 0.0285 | 34% |
| Ba–Ga | 3.454 | 1 | 0.0035 | 0.0059 | 0.0105 | 0.0154 | 0.0229 | 0.0304 | 34% |
| Ba–Ga | 3.458 | 2 | 0.0034 | 0.0058 | 0.0103 | 0.0151 | 0.0224 | 0.0297 | 35% |
| Ba–Ga | 3.472 | 2 | 0.0035 | 0.0060 | 0.0108 | 0.0158 | 0.0235 | 0.0312 | 32% |
| Ba–Ga | 3.474 | 2 | 0.0031 | 0.0050 | 0.0088 | 0.0128 | 0.0190 | 0.0252 | 34% |
| Ba–Ga | 3.478 | 2 | 0.0033 | 0.0055 | 0.0097 | 0.0142 | 0.0210 | 0.0279 | 33% |
| Ba–Ga | 3.487 | 2 | 0.0036 | 0.0062 | 0.0112 | 0.0164 | 0.0244 | 0.0324 | 37% |
| Ba–Ga | 3.488 | 2 | 0.0031 | 0.0050 | 0.0088 | 0.0128 | 0.0190 | 0.0252 | 34% |
| Ba–Ga | 3.497 | 2 | 0.0033 | 0.0054 | 0.0095 | 0.0139 | 0.0207 | 0.0275 | 31% |
| Ba–Ga | 3.510 | 2 | 0.0035 | 0.0061 | 0.0109 | 0.0160 | 0.0237 | 0.0315 | 30% |
| Ba–Ga | 3.522 | 2 | 0.0034 | 0.0057 | 0.0102 | 0.0149 | 0.0221 | 0.0293 | 29% |
| Ba–Ga | 3.523 | 2 | 0.0031 | 0.0050 | 0.0088 | 0.0128 | 0.0190 | 0.0252 | 27% |
| Ba–Ga | 3.528 | 2 | 0.0037 | 0.0067 | 0.0121 | 0.0178 | 0.0264 | 0.0351 | 26% |
| Ba–Ga | 3.545 | 2 | 0.0038 | 0.0070 | 0.0128 | 0.0188 | 0.0280 | 0.0373 | 32% |
| Ba–Ga | 3.549 | 2 | 0.0036 | 0.0066 | 0.0119 | 0.0175 | 0.0260 | 0.0346 | 23% |
| Ba–Ga | 3.557 | 2 | 0.0033 | 0.0054 | 0.0095 | 0.0139 | 0.0206 | 0.0273 | 25% |
| Ba–Ga | 3.558 | 2 | 0.0034 | 0.0057 | 0.0102 | 0.0149 | 0.0221 | 0.0293 | 27% |
| Ba–Ga | 3.564 | 2 | 0.0035 | 0.0060 | 0.0107 | 0.0158 | 0.0234 | 0.0311 | 28% |
| Ba–Ga | 3.572 | 2 | 0.0038 | 0.0069 | 0.0127 | 0.0186 | 0.0277 | 0.0368 | 30% |
| Ba–Ga | 3.573 | 2 | 0.0036 | 0.0062 | 0.0111 | 0.0164 | 0.0243 | 0.0323 | 30% |
| Ba–Ga | 3.591 | 2 | 0.0039 | 0.0074 | 0.0136 | 0.0200 | 0.0298 | 0.0397 | 22% |
| Ba–Ga | 3.597 | 2 | 0.0038 | 0.0067 | 0.0122 | 0.0180 | 0.0268 | 0.0356 | 29% |
| Ba–Ga | 3.610 | 2 | 0.0036 | 0.0062 | 0.0111 | 0.0164 | 0.0243 | 0.0323 | 26% |
| Ba–Ga | 3.611 | 2 | 0.0038 | 0.0068 | 0.0124 | 0.0183 | 0.0272 | 0.0362 | 27% |
| Ba–Ga | 3.619 | 2 | 0.0039 | 0.0074 | 0.0136 | 0.0200 | 0.0298 | 0.0396 | 27% |
| Ta–Ga | 2.624 | 1 | 0.0017 | 0.0019 | 0.0029 | 0.0040 | 0.0057 | 0.0076 | 64% |
| Ta–Ga | 2.627 | 1 | 0.0015 | 0.0016 | 0.0023 | 0.0032 | 0.0045 | 0.0059 | 58% |
| Ta–Ga | 2.653 | 2 | 0.0017 | 0.0020 | 0.0031 | 0.0043 | 0.0062 | 0.0082 | 64% |
| Ta–Ga | 2.663 | 1 | 0.0017 | 0.0020 | 0.0030 | 0.0041 | 0.0060 | 0.0079 | 61% |
| Ta–Ga | 2.668 | 1 | 0.0015 | 0.0017 | 0.0025 | 0.0034 | 0.0050 | 0.0065 | 54% |
| Ta–Ga | 2.669 | 1 | 0.0016 | 0.0019 | 0.0028 | 0.0039 | 0.0056 | 0.0074 | 58% |
| Ta–Ga | 2.669 | 1 | 0.0017 | 0.0020 | 0.0029 | 0.0041 | 0.0059 | 0.0077 | 68% |
| Ta–Ga | 2.677 | 2 | 0.0019 | 0.0023 | 0.0035 | 0.0050 | 0.0073 | 0.0096 | 61% |
| Ta–Ga | 2.687 | 1 | 0.0017 | 0.0020 | 0.0029 | 0.0041 | 0.0059 | 0.0078 | 58% |
| Ta–Ga | 2.698 | 1 | 0.0018 | 0.0021 | 0.0033 | 0.0046 | 0.0066 | 0.0087 | 68% |
| Ta–Ga | 2.700 | 1 | 0.0018 | 0.0021 | 0.0032 | 0.0045 | 0.0066 | 0.0087 | 60% |
| Ta–Ga | 2.741 | 1 | 0.0020 | 0.0024 | 0.0038 | 0.0054 | 0.0079 | 0.0104 | 55% |
| Ta–Ga | 2.742 | 1 | 0.0019 | 0.0025 | 0.0040 | 0.0057 | 0.0084 | 0.0110 | 52% |
| Ta–Ga | 2.747 | 1 | 0.0019 | 0.0024 | 0.0037 | 0.0052 | 0.0076 | 0.0100 | 48% |
| Ta–Ga | 2.750 | 2 | 0.0021 | 0.0029 | 0.0047 | 0.0067 | 0.0098 | 0.0130 | 56% |
| Ta–Ga | 2.753 | 2 | 0.0020 | 0.0026 | 0.0042 | 0.0059 | 0.0086 | 0.0114 | 62% |
| Ta–Ga | 2.758 | 2 | 0.0018 | 0.0023 | 0.0036 | 0.0050 | 0.0073 | 0.0096 | 58% |
| Ta–Ga | 2.759 | 2 | 0.0019 | 0.0024 | 0.0037 | 0.0053 | 0.0077 | 0.0102 | 61% |
| Ta–Ga | 2.774 | 2 | 0.0022 | 0.0029 | 0.0047 | 0.0068 | 0.0099 | 0.0131 | 54% |
| Ta–Ga | 2.779 | 1 | 0.0020 | 0.0025 | 0.0039 | 0.0056 | 0.0081 | 0.0107 | 57% |
| Ta–Ga | 2.805 | 2 | 0.0017 | 0.0022 | 0.0033 | 0.0047 | 0.0068 | 0.0090 | 47% |
| Ta–Ga | 2.813 | 1 | 0.0024 | 0.0032 | 0.0054 | 0.0078 | 0.0114 | 0.0151 | 51% |
| Ta–Ga | 2.815 | 1 | 0.0022 | 0.0031 | 0.0052 | 0.0075 | 0.0110 | 0.0146 | 52% |
| Ta–Ga | 2.815 | 2 | 0.0019 | 0.0025 | 0.0040 | 0.0056 | 0.0082 | 0.0109 | 48% |
| Ta–Ga | 2.816 | 1 | 0.0020 | 0.0026 | 0.0042 | 0.0060 | 0.0088 | 0.0116 | 45% |
| Ta–Ga | 2.816 | 2 | 0.0017 | 0.0021 | 0.0033 | 0.0046 | 0.0066 | 0.0088 | 46% |
| Ta–Ga | 2.859 | 2 | 0.0020 | 0.0028 | 0.0045 | 0.0064 | 0.0094 | 0.0124 | 43% |
| Ta–Ga | 2.879 | 1 | 0.0026 | 0.0039 | 0.0066 | 0.0096 | 0.0142 | 0.0188 | 33% |
| Ta–Ga | 2.882 | 2 | 0.0023 | 0.0032 | 0.0053 | 0.0077 | 0.0113 | 0.0149 | 46% |
| Ta–Ga | 2.885 | 2 | 0.0022 | 0.0030 | 0.0048 | 0.0069 | 0.0102 | 0.0135 | 42% |
| Ta–Ga | 2.934 | 2 | 0.0022 | 0.0030 | 0.0050 | 0.0072 | 0.0106 | 0.0141 | 39% |
| Ta–Ga | 2.938 | 1 | 0.0024 | 0.0034 | 0.0056 | 0.0081 | 0.0120 | 0.0159 | 39% |
| Ta–Ga | 2.966 | 1 | 0.0026 | 0.0039 | 0.0068 | 0.0098 | 0.0145 | 0.0193 | 28% |
| Ta–Ga | 2.976 | 2 | 0.0028 | 0.0043 | 0.0074 | 0.0108 | 0.0160 | 0.0213 | 30% |
| Ta–Ga | 3.039 | 1 | 0.0025 | 0.0038 | 0.0065 | 0.0095 | 0.0140 | 0.0186 | 23% |
| Ta–Ga | 3.042 | 1 | 0.0027 | 0.0045 | 0.0079 | 0.0115 | 0.0170 | 0.0225 | 18% |
| Ta–Ga | 3.098 | 1 | 0.0030 | 0.0051 | 0.0090 | 0.0132 | 0.0196 | 0.0260 | 24% |
| Ta–Ga | 3.116 | 1 | 0.0034 | 0.0065 | 0.0119 | 0.0175 | 0.0261 | 0.0347 | 18% |
| Ba–Ta | 3.785 | 1 | 0.0024 | 0.0045 | 0.0083 | 0.0123 | 0.0183 | 0.0243 | 25% |
| Ba–Ta | 4.111 | 2 | 0.0024 | 0.0046 | 0.0085 | 0.0126 | 0.0188 | 0.0250 | 17% |
| Ba–Ta | 4.328 | 1 | 0.0025 | 0.0049 | 0.0091 | 0.0134 | 0.0200 | 0.0266 | 14% |
| Ba–Ta | 4.416 | 1 | 0.0026 | 0.0053 | 0.0099 | 0.0146 | 0.0218 | 0.0290 | 15% |
| Ta–Ta | 2.785 | 2 | 0.0012 | 0.0017 | 0.0027 | 0.0039 | 0.0057 | 0.0076 | 58% |
| Ta–Ta | 2.795 | 2 | 0.0012 | 0.0017 | 0.0028 | 0.0040 | 0.0059 | 0.0078 | 59% |
| Ta–Ta | 2.796 | 1 | 0.0014 | 0.0020 | 0.0034 | 0.0049 | 0.0072 | 0.0095 | 53% |
| Ta–Ta | 2.808 | 1 | 0.0014 | 0.0020 | 0.0034 | 0.0050 | 0.0074 | 0.0098 | 54% |
| Ta–Ta | 2.821 | 1 | 0.0014 | 0.0019 | 0.0032 | 0.0046 | 0.0068 | 0.0090 | 49% |
| Ta–Ta | 2.830 | 1 | 0.0014 | 0.0021 | 0.0035 | 0.0051 | 0.0075 | 0.0100 | 53% |
| Ta–Ta | 2.874 | 2 | 0.0013 | 0.0019 | 0.0031 | 0.0045 | 0.0067 | 0.0088 | 49% |
| Ta–Ta | 2.878 | 1 | 0.0013 | 0.0018 | 0.0030 | 0.0043 | 0.0063 | 0.0083 | 46% |
| Ta–Ta | 2.895 | 2 | 0.0014 | 0.0020 | 0.0035 | 0.0050 | 0.0074 | 0.0098 | 46% |
| Ta–Ta | 2.938 | 1 | 0.0013 | 0.0019 | 0.0032 | 0.0047 | 0.0069 | 0.0091 | 41% |
| Ta–Ta | 3.080 | 1 | 0.0015 | 0.0024 | 0.0041 | 0.0060 | 0.0089 | 0.0118 | 37% |
| Ta–Ta | 3.108 | 1 | 0.0016 | 0.0026 | 0.0047 | 0.0068 | 0.0101 | 0.0134 | 35% |

Where a shell is narrow, a measurement sees its thermal σ² and the static variance of its lengths added together. By kind, and split at any gap of over 0.2 Å, these are:

| Pair | Contacts in the primitive cell | Mean length (Å) | Static variance (Å²) | Thermal σ² at 20 K (Å²) | At 300 K | Range of lengths (Å) | Range of σ² at 300 K |
| --- | --- | --- | --- | --- | --- | --- | --- |
| Ga–Ga | 63 | 2.799 | 0.0263 | 0.0035 | 0.0134 | 2.578 to 3.347 | 0.0067 to 0.0276 |
| Ba–Ga | 73 | 3.480 | 0.0101 | 0.0034 | 0.0147 | 3.122 to 3.619 | 0.0070 to 0.0200 |
| Ta–Ga | 53 | 2.806 | 0.0143 | 0.0021 | 0.0065 | 2.624 to 3.116 | 0.0032 to 0.0175 |
| Ba–Ta from 3.79 Å | 1 | 3.785 | 0.0000 | 0.0024 | 0.0123 | 3.785 to 3.785 | 0.0123 to 0.0123 |
| Ba–Ta from 4.11 Å | 2 | 4.111 | 0.0000 | 0.0024 | 0.0126 | 4.111 to 4.111 | 0.0126 to 0.0126 |
| Ba–Ta from 4.33 Å | 2 | 4.372 | 0.0019 | 0.0025 | 0.0140 | 4.328 to 4.416 | 0.0134 to 0.0146 |
| Ta–Ta | 16 | 2.872 | 0.0091 | 0.0014 | 0.0048 | 2.785 to 3.108 | 0.0039 to 0.0068 |

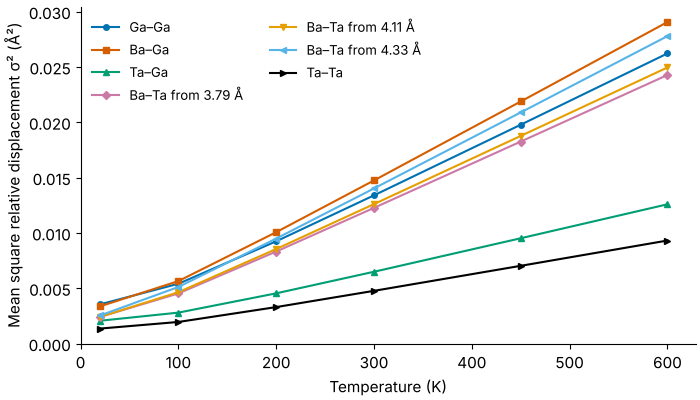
The mean σ² of each kind of near contact in S3. A stiff bond has a small value that rises slowly.

### Pair distribution

Every pair within 13.5 Å adds a Gaussian of variance σ² at its distance. With ρᵢⱼ(r) the pairs of two elements per Å and per atom, each counted from both of its atoms, ρ the atoms per Å³ and w an element's weight, G(r) = Σ wᵢ·wⱼ·ρᵢⱼ(r)/(⟨w⟩²·r) − 4πr·ρ. Here ρ = 1/21.711. For X-rays w is taken as the atomic number, and for neutrons it is the natural element's scattering length in pymatgen's table. At 300 K, in 1/Å²:

| r (Å) | X-rays | neutrons |
| --- | --- | --- |
| 1.20 | −0.69 | −0.69 |
| 1.30 | −0.75 | −0.75 |
| 1.40 | −0.81 | −0.81 |
| 1.50 | −0.87 | −0.87 |
| 1.60 | −0.93 | −0.93 |
| 1.70 | −0.98 | −0.98 |
| 1.80 | −1.04 | −1.04 |
| 1.90 | −1.10 | −1.10 |
| 2.00 | −1.16 | −1.16 |
| 2.10 | −1.22 | −1.22 |
| 2.20 | −1.27 | −1.27 |
| 2.30 | −1.33 | −1.33 |
| 2.40 | −1.34 | −1.29 |
| 2.50 | −1.00 | −0.61 |
| 2.60 | 0.91 | 1.94 |
| 2.70 | 3.94 | 4.69 |
| 2.80 | 6.05 | 5.05 |
| 2.90 | 3.52 | 2.58 |
| 3.00 | 0.46 | 0.29 |
| 3.10 | −0.44 | −0.57 |
| 3.20 | −0.72 | −0.82 |
| 3.30 | 0.05 | −0.41 |
| 3.40 | 1.48 | 0.42 |
| 3.50 | 1.67 | 0.60 |
| 3.60 | 0.73 | 0.00 |
| 3.70 | −0.37 | −0.64 |
| 3.80 | −0.79 | −0.85 |
| 3.90 | −0.96 | −1.00 |
| 4.00 | −1.30 | −1.26 |
| 4.10 | −1.50 | −1.43 |
| 4.20 | −1.34 | −1.31 |
| 4.30 | −0.56 | −0.70 |
| 4.40 | 0.63 | 0.15 |
| 4.50 | 0.80 | 0.54 |
| 4.60 | 0.38 | 0.68 |
| 4.70 | 0.36 | 0.75 |
| 4.80 | 1.07 | 0.73 |
| 4.90 | 0.66 | 0.33 |
| 5.00 | −0.16 | 0.11 |
| 5.10 | 0.55 | 0.98 |
| 5.20 | 2.18 | 2.07 |
| 5.30 | 2.46 | 1.83 |
| 5.40 | 1.29 | 0.87 |
| 5.50 | 0.10 | −0.01 |
| 5.60 | −0.20 | −0.58 |
| 5.70 | −0.31 | −0.97 |
| 5.80 | −0.24 | −0.95 |
| 5.90 | −0.16 | −0.84 |
| 6.00 | −0.62 | −0.99 |
| 6.10 | −1.14 | −1.12 |
| 6.20 | −1.18 | −1.06 |
| 6.30 | −0.50 | −0.65 |
| 6.40 | 0.41 | −0.04 |
| 6.50 | 0.09 | 0.03 |
| 6.60 | −0.83 | −0.37 |
| 6.70 | −1.01 | −0.35 |
| 6.80 | 0.31 | 0.73 |
| 6.90 | 1.67 | 1.80 |
| 7.00 | 1.80 | 2.06 |
| 7.10 | 1.96 | 2.20 |
| 7.20 | 1.80 | 1.86 |
| 7.30 | 1.42 | 1.31 |
| 7.40 | 1.19 | 0.78 |
| 7.50 | 0.76 | 0.19 |
| 7.60 | −0.22 | −0.56 |
| 7.70 | −1.07 | −1.17 |
| 7.80 | −1.07 | −1.23 |
| 7.90 | −0.25 | −0.86 |
| 8.00 | 0.09 | −0.61 |

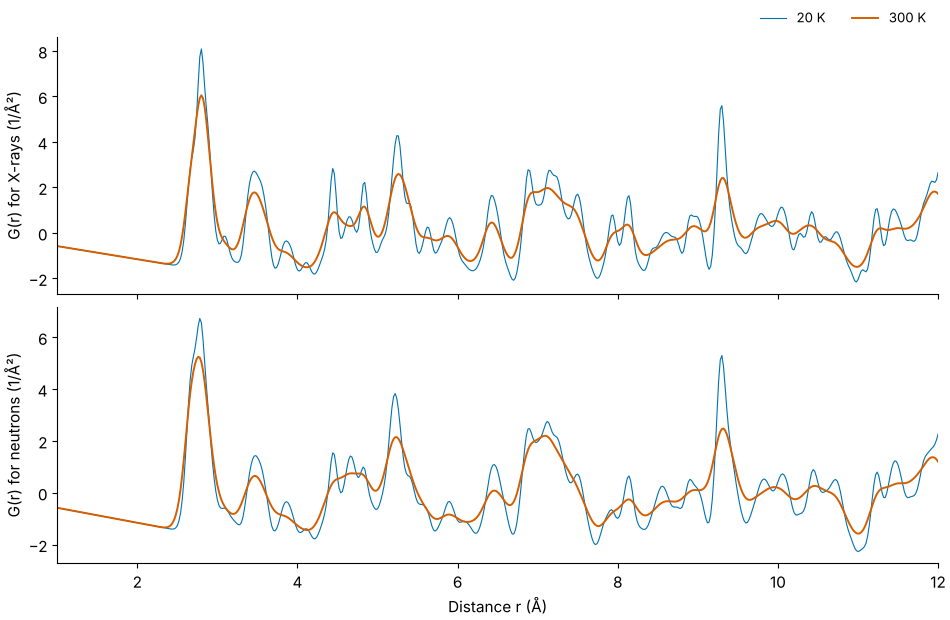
The reduced pair distribution function of S3 at 20 and 300 K, weighted for X-rays and for neutrons. The peaks' widths come from harmonic vibration alone, with no instrument's blur.

### Kinetic energies and isotopes

An atom's kinetic energy K is half of its share of every mode's energy, and its mean force constant is its mass times its mean square angular frequency. K exceeds the classical 3kT/2 by an amount that, when hot, goes as the force constant over the mass, so among one element's sites the stiffest draws the heavy isotopes most. Modes too soft to count elsewhere are given their classical energy here. For a nominal isotope one unit heavier than the element's mean mass m, whether or not it has one, ln β = (K/kT − 3/2)/(m + 1), to first order in the mass. For the first site below at 300 K that is (40.729/25.852 − 1.5)/(69.72 + 1) = 1.07×10⁻³. Between two phases at equilibrium the difference of their 1000 ln β is the vibrational part of the fractionation, per thousand. In the heaviest elements the nucleus's size matters more.

| Element | Atoms | Nearest neighbour (Å) | K at 20 K (meV) | K at 300 K | K at 600 K | Force constant (N/m) | 1000 ln β at 300 K | At 600 K |
| --- | --- | --- | --- | --- | --- | --- | --- | --- |
| Ga | 1 | 2.677 | 14.450 | 40.729 | 78.541 | 109 | 1.07 | 0.27 |
| Ga | 1 | 2.609 | 10.663 | 39.917 | 78.130 | 64 | 0.62 | 0.16 |
| Ga | 1 | 2.667 | 11.354 | 39.994 | 78.168 | 68 | 0.67 | 0.17 |
| Ga | 1 | 2.738 | 10.904 | 39.902 | 78.121 | 63 | 0.61 | 0.15 |
| Ga | 1 | 2.668 | 14.940 | 40.868 | 78.612 | 117 | 1.14 | 0.29 |
| Ga | 1 | 2.668 | 12.269 | 40.158 | 78.251 | 77 | 0.75 | 0.19 |
| Ga | 1 | 2.653 | 14.482 | 40.775 | 78.565 | 112 | 1.09 | 0.28 |
| Ga | 1 | 2.763 | 11.435 | 40.088 | 78.216 | 73 | 0.72 | 0.18 |
| Ga | 1 | 2.578 | 10.390 | 39.900 | 78.121 | 63 | 0.61 | 0.15 |
| Ga | 1 | 2.668 | 17.942 | 41.721 | 79.048 | 166 | 1.61 | 0.41 |
| Ga | 1 | 2.763 | 10.006 | 39.729 | 78.034 | 53 | 0.52 | 0.13 |
| Ga | 1 | 2.609 | 10.699 | 39.929 | 78.136 | 64 | 0.63 | 0.16 |
| Ga | 1 | 2.624 | 12.753 | 40.334 | 78.341 | 87 | 0.85 | 0.21 |
| Ga | 1 | 2.585 | 12.709 | 40.279 | 78.312 | 84 | 0.82 | 0.21 |
| Ga | 1 | 2.624 | 11.572 | 40.071 | 78.207 | 72 | 0.71 | 0.18 |
| Ga | 1 | 2.663 | 14.531 | 40.833 | 78.595 | 115 | 1.12 | 0.28 |
| Ga | 1 | 2.619 | 10.139 | 39.809 | 78.075 | 57 | 0.56 | 0.14 |
| Ga | 1 | 2.627 | 11.515 | 40.045 | 78.194 | 71 | 0.69 | 0.17 |
| Ga | 1 | 2.578 | 10.636 | 39.953 | 78.148 | 66 | 0.64 | 0.16 |
| Ga | 1 | 2.585 | 14.086 | 40.600 | 78.475 | 102 | 1.00 | 0.25 |
| Ga | 1 | 2.624 | 13.780 | 40.560 | 78.455 | 100 | 0.97 | 0.25 |
| Ga | 1 | 2.633 | 11.139 | 39.984 | 78.163 | 67 | 0.66 | 0.17 |
| Ga | 1 | 2.619 | 10.788 | 39.917 | 78.129 | 64 | 0.62 | 0.16 |
| Ga | 1 | 2.627 | 18.603 | 41.928 | 79.154 | 178 | 1.72 | 0.44 |
| Ga | 1 | 2.627 | 11.402 | 40.017 | 78.180 | 69 | 0.68 | 0.17 |
| Ga | 1 | 2.660 | 11.381 | 40.017 | 78.180 | 69 | 0.68 | 0.17 |
| Ba | 1 | 3.165 | 9.160 | 39.554 | 77.945 | 85 | 0.22 | 0.05 |
| Ba | 1 | 3.425 | 7.610 | 39.305 | 77.821 | 58 | 0.15 | 0.04 |
| Ba | 1 | 3.122 | 9.242 | 39.586 | 77.962 | 89 | 0.23 | 0.06 |
| Ba | 1 | 3.428 | 7.416 | 39.277 | 77.806 | 55 | 0.14 | 0.03 |
| Ba | 1 | 3.413 | 7.741 | 39.326 | 77.831 | 60 | 0.15 | 0.04 |
| Ba | 1 | 3.265 | 8.798 | 39.496 | 77.916 | 79 | 0.20 | 0.05 |
| Ta | 1 | 2.624 | 10.887 | 39.961 | 78.152 | 171 | 0.25 | 0.06 |
| Ta | 1 | 2.687 | 11.710 | 40.093 | 78.218 | 191 | 0.28 | 0.07 |
| Ta | 1 | 2.663 | 10.871 | 39.921 | 78.132 | 166 | 0.24 | 0.06 |
| Ta | 1 | 2.668 | 13.719 | 40.533 | 78.442 | 255 | 0.37 | 0.09 |
| Ta | 1 | 2.653 | 12.233 | 40.278 | 78.313 | 218 | 0.32 | 0.08 |
| Ta | 1 | 2.677 | 12.566 | 40.314 | 78.331 | 223 | 0.33 | 0.08 |
| Ta | 1 | 2.669 | 12.065 | 40.177 | 78.261 | 203 | 0.30 | 0.07 |
| Ta | 1 | 2.627 | 13.072 | 40.387 | 78.368 | 234 | 0.34 | 0.09 |

## Limits

The motion is harmonic, so the peaks are symmetric. These values have no error bar of their own. The list of Ta–Ta contacts stops at a gap after 3.108 Å. The next, at 3.361 Å, is still a close one, so the count doesn't give the coordination number.
